# The electronic properties of each polymorph of KV12Ag2Au9O36

The nominal charges in KV12Ag2Au9O36 are K +1, V +5, Ag +1, Au +1 and O -2. A search with a learned interatomic potential found its low states, of which a few were chosen to stand for the rest. The states were relaxed in DFT (VASP 6.6.1, r²SCAN+rVV10, PAW, a cutoff of 600 eV, no spin-orbit coupling and no U), keeping their symmetry. They were picked by the potential's energies, as the lowest states of the close polymorphs and of some unlike ones, with samples of the orderings, so some low states are left out. The relaxations used a coarser k-mesh than the final energies and bands. A structure is given by its space group, its conventional cell in Å and degrees, and one atom of each site, with its Wyckoff position and fractional coordinates. Wave vectors and meshes refer to the primitive cell that was calculated, which isn't always the one printed. An atom's neighbours are those within 1.2 times the distance of its nearest, with each distance scaled by the two atoms' covalent radii, and any within the sum of those radii.

The states, with their space group (at a looser tolerance than in the listed structures), their energy in meV per atom above the lowest in DFT and in the learned potential, their volume in Å³/atom, and their r²SCAN+rVV10 gap in eV:
S420 (an ordered state), P1: 0.0, +11.2, 15.27, 1.37 (2.50 in the hybrid)
F1-4 (an ordering of polymorph F1), P-1: +1.0, +4.6, 14.77, 1.87 (3.11 in the hybrid)
S529 (an ordered state), P1: +2.3, +12.5, 15.18, 1.41 (2.49 in the hybrid), not fully relaxed
F2-1 (one ordering of polymorph F2), P-1: +2.8, +1.3, 14.47, 1.80 (3.05 in the hybrid)
S297 (an ordered state), P1: +4.7, +9.7, 14.90, 1.26 (2.30 in the hybrid)
S374 (an ordered state), P1: +5.6, +10.6, 14.81, 1.22 (2.25 in the hybrid)
S401 (an ordered state), P1: +6.0, +11.0, 14.75, 1.22 (2.25 in the hybrid)
S126 (an ordered state), P1: +12.6, +7.8, 13.15, 0.67 (1.77 in the hybrid)
F1-1 (one ordering of polymorph F1), P-1: +14.5, 0.0, 14.35, 1.53 (2.74 in the hybrid)
S5 (an ordered state), P1: +16.2, +3.5, 14.74, 1.50 (2.74 in the hybrid)
S4 (an ordered state), P1: +18.9, +3.2, 14.69, 1.48 (2.73 in the hybrid)
S6 (an ordered state), P1: +19.3, +3.7, 14.68, 1.43 (2.68 in the hybrid)
F2-13 (an ordering of polymorph F2), P1: +19.7, +15.8, 14.37, 1.44 (2.73 in the hybrid)
F3-1 (one ordering of polymorph F3), P1: +20.2, +2.4, 14.44, 1.41 (2.63 in the hybrid)
S7 (an ordered state), P1: +20.3, +4.0, 14.76, 1.47 (2.73 in the hybrid)
S8 (an ordered state), P1: +20.4, +4.1, 14.71, 1.52 (2.78 in the hybrid)
F3-27 (an ordering of polymorph F3), P1: +27.9, +11.1, 14.50, 1.43 (2.70 in the hybrid)
F3-101 (an ordering of polymorph F3), P1: +30.9, +14.4, 14.52, 1.44 (2.69 in the hybrid)
F1-SQS (a special quasirandom structure of polymorph F1), P1: +32.9, +23.9, 14.85, 1.75 (3.07 in the hybrid)
The hybrid's share of exact exchange is 1/ε∞. For F1-1, S4, S126, S297, F1-SQS, F1-4, F2-1, F2-13, S374, F3-1, F3-27, F3-101, S401, S529, S5, S6, S7 and S8 it was taken from another low structure's ε∞. Any other ordering takes its framework's.
DFT failed for 1 more state: 1 ran out of time.

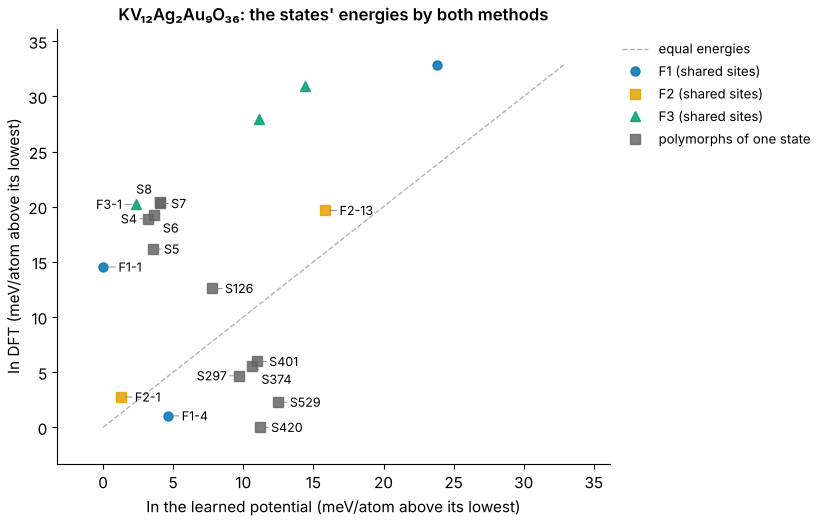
The static energies of the 19 states calculated in r²SCAN+rVV10 against the learned potential's, by polymorph. DFT puts S420 lowest, and the potential's lowest of these, F1-1, 14.5 meV/atom above it. After a common shift the two differ by 10.1 meV/atom, as a root mean square.

## Each polymorph's properties

Each polymorph has its own properties, averaged over its own orderings and no others. An ordering's share is the potential's, for all the orderings that it stands for, times the Boltzmann factor of what DFT changes in the energy of its cell. Where one ordering's DFT energy is rough, its polymorph keeps the potential's shares, and DFT moves no weight. An error of 1 meV per atom in a large cell is several kT, so DFT's shares can fall on one ordering by chance, and the average under the potential's own shares follows in brackets. The spread is that over the orderings. The polymorphs' properties are for static structures, with no thermal expansion and no shift of the gap by vibrations.

Polymorph S420, which is taken as one ordered structure:
volume: 15.27 Å³/atom
r²SCAN+rVV10 gap: 1.374 eV
r²SCAN+rVV10 direct gap: 1.396 eV
gap in the hybrid: 2.495 eV
mean inverse hole mass: 0.36 per electron mass
mean inverse electron mass: 0.13 per electron mass
framework's ε∞: 5.66

Polymorph S529, which is taken as one ordered structure:
volume: 15.18 Å³/atom
r²SCAN+rVV10 gap: 1.407 eV
r²SCAN+rVV10 direct gap: 1.408 eV
gap in the hybrid: 2.489 eV
mean inverse hole mass: 0.11 per electron mass
mean inverse electron mass: 0.15 per electron mass

Polymorph F2 at 100 K: F2-1 100%. That is 1.0 effective orderings, and the weights are the potential's.
volume: 14.47 Å³/atom
r²SCAN+rVV10 gap: 1.804 eV
r²SCAN+rVV10 direct gap: 1.804 eV
gap in the hybrid: 3.048 eV
mean inverse hole mass: 0.47 per electron mass
mean inverse electron mass: 0.20 per electron mass

Polymorph F2 at 200 K: F2-1 100%. That is 1.0 effective orderings, and the weights are the potential's.
volume: 14.47 Å³/atom
r²SCAN+rVV10 gap: 1.804 eV
r²SCAN+rVV10 direct gap: 1.804 eV
gap in the hybrid: 3.048 eV
mean inverse hole mass: 0.47 per electron mass
mean inverse electron mass: 0.20 per electron mass

Polymorph F2 at 300 K: F2-1 100%. That is 1.0 effective orderings, and the weights are the potential's.
volume: 14.47 Å³/atom
r²SCAN+rVV10 gap: 1.804 eV
r²SCAN+rVV10 direct gap: 1.804 eV
gap in the hybrid: 3.048 eV
mean inverse hole mass: 0.47 per electron mass
mean inverse electron mass: 0.20 per electron mass

Polymorph F2 at 450 K: F2-1 100%. That is 1.0 effective orderings, and the weights are the potential's.
volume: 14.47 Å³/atom
r²SCAN+rVV10 gap: 1.804 eV
r²SCAN+rVV10 direct gap: 1.804 eV
gap in the hybrid: 3.048 eV
mean inverse hole mass: 0.47 per electron mass
mean inverse electron mass: 0.20 per electron mass

Polymorph F2 at 600 K: F2-1 100%. That is 1.0 effective orderings, and the weights are the potential's.
volume: 14.47 Å³/atom
r²SCAN+rVV10 gap: 1.804 eV, spread 0.000 (1.804)
r²SCAN+rVV10 direct gap: 1.804 eV, spread 0.000 (1.804)
gap in the hybrid: 3.048 eV, spread 0.000 (3.048)
mean inverse hole mass: 0.47 per electron mass, spread 0.00 (0.47)
mean inverse electron mass: 0.20 per electron mass

Polymorph F2 at 750 K: F2-1 100%. That is 1.0 effective orderings, and the weights are the potential's.
volume: 14.47 Å³/atom, spread 0.00 (14.47)
r²SCAN+rVV10 gap: 1.804 eV, spread 0.000 (1.804)
r²SCAN+rVV10 direct gap: 1.804 eV, spread 0.000 (1.804)
gap in the hybrid: 3.048 eV, spread 0.000 (3.048)
mean inverse hole mass: 0.47 per electron mass, spread 0.00 (0.47)
mean inverse electron mass: 0.20 per electron mass, spread 0.00 (0.20)

Polymorph F2 at 900 K: F2-1 100%. That is 1.0 effective orderings, and DFT moved under 0.05% of the weight.
volume: 14.47 Å³/atom, spread 0.00 (14.47)
r²SCAN+rVV10 gap: 1.804 eV, spread 0.002 (1.804)
r²SCAN+rVV10 direct gap: 1.804 eV, spread 0.001 (1.804)
gap in the hybrid: 3.048 eV, spread 0.001 (3.048)
mean inverse hole mass: 0.47 per electron mass, spread 0.00 (0.47)
mean inverse electron mass: 0.20 per electron mass, spread 0.00 (0.20)

Polymorph F2 at 1050 K: F2-1 100%. That is 1.0 effective orderings, and DFT moved under 0.05% of the weight.
volume: 14.47 Å³/atom, spread 0.00 (14.47)
r²SCAN+rVV10 gap: 1.804 eV, spread 0.004 (1.804)
r²SCAN+rVV10 direct gap: 1.804 eV, spread 0.004 (1.804)
gap in the hybrid: 3.048 eV, spread 0.003 (3.048)
mean inverse hole mass: 0.47 per electron mass, spread 0.00 (0.47)
mean inverse electron mass: 0.20 per electron mass, spread 0.00 (0.20)

Polymorph F2 at 1200 K: F2-1 100%. That is 1.0 effective orderings, and DFT moved 0.1% of the weight.
volume: 14.47 Å³/atom, spread 0.00 (14.47)
r²SCAN+rVV10 gap: 1.804 eV, spread 0.008 (1.804)
r²SCAN+rVV10 direct gap: 1.804 eV, spread 0.007 (1.804)
gap in the hybrid: 3.048 eV, spread 0.007 (3.047)
mean inverse hole mass: 0.47 per electron mass, spread 0.01 (0.47)
mean inverse electron mass: 0.20 per electron mass, spread 0.00 (0.20)

Polymorph F2 at 1500 K: F2-1 100%. That is 1.0 effective orderings, and DFT moved 0.7% of the weight.
volume: 14.47 Å³/atom, spread 0.01 (14.47)
r²SCAN+rVV10 gap: 1.803 eV, spread 0.022 (1.800)
r²SCAN+rVV10 direct gap: 1.803 eV, spread 0.021 (1.801)
gap in the hybrid: 3.047 eV, spread 0.020 (3.044)
mean inverse hole mass: 0.47 per electron mass, spread 0.02 (0.46)
mean inverse electron mass: 0.20 per electron mass, spread 0.01 (0.20)

Polymorph F2 at 1800 K: F2-1 98%, F2-13 1.5%. That is 1.0 effective orderings, and DFT moved 2.2% of the weight.
volume: 14.47 Å³/atom, spread 0.01 (14.46)
r²SCAN+rVV10 gap: 1.799 eV, spread 0.044 (1.791)
r²SCAN+rVV10 direct gap: 1.799 eV, spread 0.041 (1.792)
gap in the hybrid: 3.043 eV, spread 0.039 (3.036)
mean inverse hole mass: 0.46 per electron mass, spread 0.05 (0.45)
mean inverse electron mass: 0.20 per electron mass, spread 0.01 (0.19)

Polymorph S297, which is taken as one ordered structure:
volume: 14.90 Å³/atom
r²SCAN+rVV10 gap: 1.264 eV
r²SCAN+rVV10 direct gap: 1.278 eV
gap in the hybrid: 2.304 eV
mean inverse hole mass: 0.22 per electron mass
mean inverse electron mass: 0.00 per electron mass

Polymorph S374, which is taken as one ordered structure:
volume: 14.81 Å³/atom
r²SCAN+rVV10 gap: 1.223 eV
r²SCAN+rVV10 direct gap: 1.244 eV
gap in the hybrid: 2.250 eV
mean inverse hole mass: 0.22 per electron mass
mean inverse electron mass: 0.02 per electron mass

Polymorph S401, which is taken as one ordered structure:
volume: 14.75 Å³/atom
r²SCAN+rVV10 gap: 1.219 eV
r²SCAN+rVV10 direct gap: 1.221 eV
gap in the hybrid: 2.252 eV
mean inverse hole mass: 0.20 per electron mass
mean inverse electron mass: 0.03 per electron mass

Polymorph S126, which is taken as one ordered structure:
volume: 13.15 Å³/atom
r²SCAN+rVV10 gap: 0.667 eV
r²SCAN+rVV10 direct gap: 0.720 eV
gap in the hybrid: 1.772 eV
mean inverse hole mass: 0.14 per electron mass
mean inverse electron mass: 0.40 per electron mass

Polymorph S5, which is taken as one ordered structure:
volume: 14.74 Å³/atom
r²SCAN+rVV10 gap: 1.498 eV
r²SCAN+rVV10 direct gap: 1.500 eV
gap in the hybrid: 2.741 eV
mean inverse hole mass: 0.31 per electron mass
mean inverse electron mass: 0.13 per electron mass

Polymorph S4, which is taken as one ordered structure:
volume: 14.69 Å³/atom
r²SCAN+rVV10 gap: 1.476 eV
r²SCAN+rVV10 direct gap: 1.477 eV
gap in the hybrid: 2.726 eV
mean inverse hole mass: 0.33 per electron mass
mean inverse electron mass: 0.06 per electron mass

Polymorph S6, which is taken as one ordered structure:
volume: 14.68 Å³/atom
r²SCAN+rVV10 gap: 1.429 eV
r²SCAN+rVV10 direct gap: 1.431 eV
gap in the hybrid: 2.683 eV
mean inverse hole mass: 0.38 per electron mass
mean inverse electron mass: 0.10 per electron mass

Polymorph F3 at 100 K: F3-1 100%. That is 1.0 effective orderings, and the weights are the potential's.
volume: 14.44 Å³/atom
r²SCAN+rVV10 gap: 1.412 eV
r²SCAN+rVV10 direct gap: 1.412 eV
gap in the hybrid: 2.630 eV
mean inverse hole mass: 0.68 per electron mass
mean inverse electron mass: 0.12 per electron mass

Polymorph F3 at 200 K: F3-1 100%. That is 1.0 effective orderings, and the weights are the potential's.
volume: 14.44 Å³/atom
r²SCAN+rVV10 gap: 1.412 eV
r²SCAN+rVV10 direct gap: 1.412 eV
gap in the hybrid: 2.630 eV
mean inverse hole mass: 0.68 per electron mass
mean inverse electron mass: 0.12 per electron mass

Polymorph F3 at 300 K: F3-1 100%. That is 1.0 effective orderings, and the weights are the potential's.
volume: 14.44 Å³/atom, spread 0.00 (14.44)
r²SCAN+rVV10 gap: 1.412 eV
r²SCAN+rVV10 direct gap: 1.412 eV
gap in the hybrid: 2.630 eV, spread 0.000 (2.630)
mean inverse hole mass: 0.68 per electron mass, spread 0.00 (0.68)
mean inverse electron mass: 0.12 per electron mass, spread 0.00 (0.12)

Polymorph F3 at 450 K: F3-1 100%. That is 1.0 effective orderings, and DFT moved under 0.05% of the weight.
volume: 14.44 Å³/atom, spread 0.00 (14.44)
r²SCAN+rVV10 gap: 1.412 eV, spread 0.000 (1.412)
r²SCAN+rVV10 direct gap: 1.412 eV, spread 0.000 (1.412)
gap in the hybrid: 2.630 eV, spread 0.001 (2.630)
mean inverse hole mass: 0.68 per electron mass, spread 0.00 (0.68)
mean inverse electron mass: 0.12 per electron mass, spread 0.00 (0.12)

Polymorph F3 at 600 K: F3-1 100%. That is 1.0 effective orderings, and DFT moved 0.2% of the weight.
volume: 14.44 Å³/atom, spread 0.00 (14.44)
r²SCAN+rVV10 gap: 1.412 eV, spread 0.001 (1.412)
r²SCAN+rVV10 direct gap: 1.412 eV, spread 0.001 (1.412)
gap in the hybrid: 2.631 eV, spread 0.004 (2.630)
mean inverse hole mass: 0.68 per electron mass, spread 0.02 (0.68)
mean inverse electron mass: 0.12 per electron mass, spread 0.00 (0.12)

Polymorph F3 at 750 K: F3-1 98%, F3-27 1.5%. That is 1.0 effective orderings, and DFT moved 1.1% of the weight.
volume: 14.45 Å³/atom, spread 0.01 (14.44)
r²SCAN+rVV10 gap: 1.412 eV, spread 0.002 (1.412)
r²SCAN+rVV10 direct gap: 1.412 eV, spread 0.003 (1.412)
gap in the hybrid: 2.631 eV, spread 0.009 (2.631)
mean inverse hole mass: 0.67 per electron mass, spread 0.04 (0.68)
mean inverse electron mass: 0.12 per electron mass, spread 0.01 (0.12)

Polymorph F3 at 900 K: F3-1 95%, F3-27 4.4%. That is 1.1 effective orderings, and DFT moved 2.9% of the weight.
volume: 14.45 Å³/atom, spread 0.01 (14.45)
r²SCAN+rVV10 gap: 1.413 eV, spread 0.004 (1.412)
r²SCAN+rVV10 direct gap: 1.413 eV, spread 0.006 (1.412)
gap in the hybrid: 2.634 eV, spread 0.016 (2.632)
mean inverse hole mass: 0.66 per electron mass, spread 0.07 (0.67)
mean inverse electron mass: 0.11 per electron mass, spread 0.02 (0.12)

Polymorph F3 at 1050 K: F3-1 88%, F3-27 9.0%, F3-101 2.9%. That is 1.3 effective orderings, and DFT moved 5.8% of the weight.
volume: 14.45 Å³/atom, spread 0.02 (14.45)
r²SCAN+rVV10 gap: 1.414 eV, spread 0.006 (1.413)
r²SCAN+rVV10 direct gap: 1.415 eV, spread 0.008 (1.413)
gap in the hybrid: 2.639 eV, spread 0.023 (2.635)
mean inverse hole mass: 0.64 per electron mass, spread 0.10 (0.66)
mean inverse electron mass: 0.11 per electron mass, spread 0.03 (0.11)

Polymorph F3 at 1200 K: F3-1 79%, F3-27 15%, F3-101 6.4%. That is 1.5 effective orderings, and DFT moved 8.9% of the weight.
volume: 14.46 Å³/atom, spread 0.03 (14.45)
r²SCAN+rVV10 gap: 1.416 eV, spread 0.008 (1.414)
r²SCAN+rVV10 direct gap: 1.417 eV, spread 0.011 (1.415)
gap in the hybrid: 2.645 eV, spread 0.029 (2.639)
mean inverse hole mass: 0.61 per electron mass, spread 0.13 (0.64)
mean inverse electron mass: 0.10 per electron mass, spread 0.03 (0.11)

Polymorph F3 at 1500 K: F3-1 58%, F3-27 25%, F3-101 17%. That is 2.4 effective orderings, and DFT moved 12% of the weight.
volume: 14.47 Å³/atom, spread 0.03 (14.46)
r²SCAN+rVV10 gap: 1.420 eV, spread 0.010 (1.417)
r²SCAN+rVV10 direct gap: 1.423 eV, spread 0.013 (1.420)
gap in the hybrid: 2.660 eV, spread 0.035 (2.651)
mean inverse hole mass: 0.55 per electron mass, spread 0.15 (0.58)
mean inverse electron mass: 0.09 per electron mass, spread 0.04 (0.10)

Polymorph F3 at 1800 K: F3-1 40%, F3-27 30%, F3-101 30%. That is 3.0 effective orderings, and DFT moved 11% of the weight.
volume: 14.48 Å³/atom, spread 0.03 (14.48)
r²SCAN+rVV10 gap: 1.424 eV, spread 0.010 (1.421)
r²SCAN+rVV10 direct gap: 1.428 eV, spread 0.014 (1.425)
gap in the hybrid: 2.672 eV, spread 0.034 (2.664)
mean inverse hole mass: 0.49 per electron mass, spread 0.15 (0.53)
mean inverse electron mass: 0.07 per electron mass, spread 0.04 (0.08)

Polymorph S7, which is taken as one ordered structure:
volume: 14.76 Å³/atom
r²SCAN+rVV10 gap: 1.472 eV
r²SCAN+rVV10 direct gap: 1.487 eV
gap in the hybrid: 2.733 eV
mean inverse hole mass: 0.33 per electron mass
mean inverse electron mass: 0.07 per electron mass

Polymorph S8, which is taken as one ordered structure:
volume: 14.71 Å³/atom
r²SCAN+rVV10 gap: 1.523 eV
r²SCAN+rVV10 direct gap: 1.525 eV
gap in the hybrid: 2.779 eV
mean inverse hole mass: 0.31 per electron mass
mean inverse electron mass: 0.10 per electron mass

The average r²SCAN+rVV10 gap of polymorph F3 at 900 K, as each ordering's share times its value:
F3-1: 0.9469 × 1.412 = 1.3368
F3-27: 0.0438 × 1.428 = 0.0626
F3-101: 0.0093 × 1.435 = 0.0134
The sum is 1.4128 over shares of 1.0000, which gives 1.413 eV.

The mean density of states of polymorph F2 at 300 K, per eV and atom, every 0.2 eV from -8 eV, with each ordering's valence top or Fermi level at 0:
0.00 0.00 0.00 0.00 0.00 0.00 0.03 0.57 0.86 0.87 0.17 0.15 0.48 0.68 1.01 0.89 0.78 0.86 1.04 0.99 0.87 0.75 0.69 0.84 0.74 0.75 0.89 0.90 1.15 1.20 1.28 1.13 1.21 1.08 0.73 1.13 0.93 0.55 0.72 0.19 0.09 0.01 0.00 0.00 0.00 0.00 0.00 0.00 0.02 0.35 0.71 0.54 0.41 0.57 0.90 0.57 0.59 0.65 0.69 0.54 0.42 0.41 0.51 0.48 0.53 0.62 0.45

The mean density of states of polymorph F2 at 900 K, per eV and atom, every 0.2 eV from -8 eV, with each ordering's valence top or Fermi level at 0:
0.00 0.00 0.00 0.00 0.00 0.00 0.03 0.57 0.86 0.87 0.17 0.15 0.48 0.68 1.01 0.89 0.78 0.86 1.04 0.99 0.87 0.75 0.69 0.84 0.74 0.75 0.89 0.90 1.15 1.20 1.28 1.13 1.21 1.08 0.73 1.13 0.93 0.55 0.72 0.19 0.09 0.01 0.00 0.00 0.00 0.00 0.00 0.00 0.02 0.35 0.71 0.54 0.41 0.57 0.90 0.57 0.59 0.65 0.69 0.54 0.42 0.41 0.51 0.48 0.53 0.62 0.45

The mean density of states of polymorph F3 at 300 K, per eV and atom, every 0.2 eV from -8 eV, with each ordering's valence top or Fermi level at 0:
0.00 0.02 0.17 0.15 0.30 0.35 0.23 0.70 0.52 0.29 0.49 0.60 0.68 0.85 0.87 0.74 0.86 0.83 0.77 0.84 0.75 0.82 0.93 0.89 0.77 0.82 0.93 1.16 1.24 1.13 1.51 1.70 0.94 0.60 0.58 0.58 0.62 0.56 0.27 0.10 0.05 0.00 0.00 0.00 0.00 0.00 0.01 0.35 0.75 0.59 0.26 0.13 0.74 0.86 0.58 0.54 0.71 0.61 0.43 0.51 0.52 0.53 0.48 0.52 0.47 0.42 0.36

The mean density of states of polymorph F3 at 900 K, per eV and atom, every 0.2 eV from -8 eV, with each ordering's valence top or Fermi level at 0:
0.00 0.02 0.16 0.15 0.29 0.35 0.24 0.69 0.52 0.29 0.48 0.60 0.68 0.84 0.87 0.75 0.86 0.83 0.77 0.84 0.76 0.82 0.93 0.89 0.77 0.82 0.93 1.16 1.23 1.13 1.50 1.69 0.96 0.61 0.58 0.58 0.62 0.55 0.27 0.11 0.05 0.00 0.00 0.00 0.00 0.00 0.01 0.35 0.74 0.59 0.27 0.14 0.72 0.86 0.59 0.54 0.71 0.61 0.44 0.51 0.51 0.53 0.49 0.52 0.47 0.42

